# The orderings of Al2ZnW3O13 on framework F2

The nominal charges in Al2ZnW3O13 are Al +3, Zn +2, W +6 and O -2. This lists ways in which its elements can be arranged on one framework, each relaxed, atoms and cell together. These energies come from a learned interatomic potential, not from DFT, and are for static structures at zero pressure.

Framework F2 was taken from state S2. In its cell of 38 atoms, Al and Zn share sites, which gives 15 arrangements. With the shared sites taken as alike it has space group P1, and 1 symmetry operations map the cell on itself. Symmetry leaves 15 distinct ones, and all were relaxed.

The mean cell, in Å and degrees: a 7.277, b 7.418, c 9.355, α 81.0, β 81.3, γ 61.2
Its other atoms, in fractional coordinates:
W 0.076 0.284 0.240
W 0.483 0.511 0.770
W 0.579 0.946 0.267
W 0.388 0.462 0.255
W 0.162 0.330 0.778
W 0.970 0.827 0.768
O 0.230 0.691 0.151
O 0.318 0.099 0.878
O 0.764 0.813 0.882
O 0.477 0.683 0.895
O 0.059 0.113 0.126
O 0.770 0.978 0.140
O 0.415 0.343 0.659
O 0.287 0.018 0.362
O 0.562 0.163 0.376
O 0.986 0.617 0.651
O 0.257 0.777 0.662
O 0.140 0.446 0.366
O 0.635 0.396 0.127
O 0.925 0.517 0.139
O 0.506 0.831 0.132
O 0.030 0.958 0.898
O 0.623 0.281 0.881
O 0.918 0.386 0.896
O 0.461 0.537 0.397
O 0.727 0.741 0.393
O 0.861 0.035 0.620
O 0.108 0.240 0.625
O 0.893 0.288 0.406
O 0.684 0.490 0.626
O 0.192 0.544 0.864
O 0.350 0.247 0.159
The shared sites:
1 0.643 0.269 0.507
2 0.167 0.010 0.541
3 0.271 0.892 0.016
4 0.914 0.517 0.511
5 0.822 0.171 0.017
6 0.707 0.615 0.014

Each line gives the elements on the shared sites in that order, the space group before relaxing if it isn't P1, the number of arrangements that symmetry makes the same as this one, the relaxed volume in Å³/atom, and the energy in meV per atom above the lowest state of Al2ZnW3O13 that the search found. 

Al Zn Al Zn Al Al, ×1, 11.43, +5.1
Al Zn Al Al Zn Al, ×1, 11.37, +18.2
Al Al Al Zn Zn Al, ×1, 11.51, +27.2
Zn Al Zn Al Al Al, ×1, 11.49, +16.7
Al Al Al Zn Al Zn, ×1, 11.49, +26.0
Al Al Al Al Zn Zn, ×1, 11.48, +31.7
Al Zn Al Al Al Zn, ×1, 11.38, +17.8
Al Al Zn Zn Al Al, ×1, 11.53, +24.5
Zn Al Al Al Al Zn, ×1, 11.46, +14.6
Al Al Zn Al Zn Al, ×1, 11.48, +31.4
Al Zn Zn Al Al Al, ×1, 11.40, +11.2
Zn Zn Al Al Al Al, ×1, 11.40, +0.9
Zn Al Al Al Zn Al, ×1, 11.47, +18.3
Zn Al Al Zn Al Al, ×1, 11.55, +9.1
Al Al Zn Al Al Zn, ×1, 11.48, +29.0

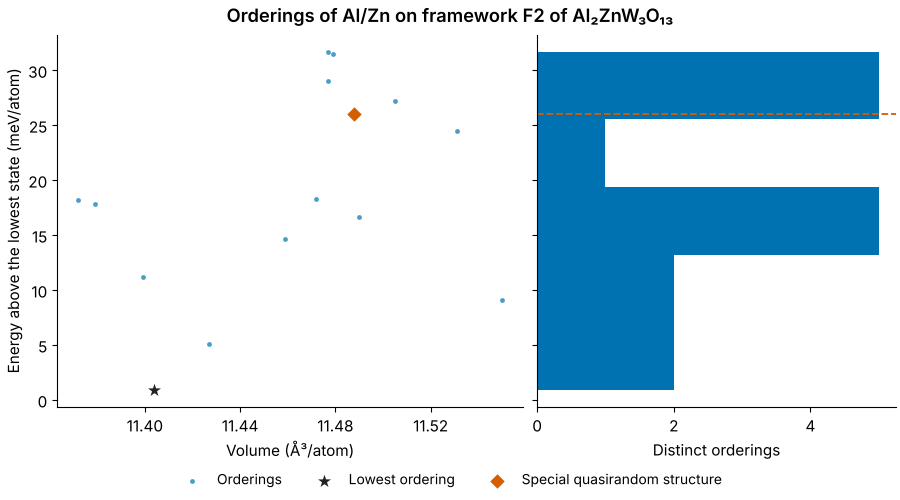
The 15 distinct orderings of Al/Zn in the 38-atom cell of framework F2 lie from +0.9 to +31.7 meV/atom once relaxed. The special quasirandom structure lies at +26.0. The mean over all arrangements is +18.8.
